# The search for the structures of LiErAlPbBr9

The nominal charges in LiErAlPbBr9 are Li +1, Er +3, Al +3, Pb +2 and Br -1. A search relaxed 37001 starts, in cells of up to 52 atoms, and found 3341 distinct states, numbered from the lowest. These energies come from a learned interatomic potential, not from DFT, and are for static structures at zero pressure. They are in meV per atom above the lowest state. A structure is given by its space group, its conventional cell in Å and degrees, and one atom of each site, with its Wyckoff position and fractional coordinates. Wave vectors and meshes refer to the primitive cell that was calculated, which isn't always the one printed. An atom's neighbours are those within 1.2 times the distance of its nearest, with each distance scaled by the two atoms' covalent radii, and any within the sum of those radii.

## The course of the search

Of the states, 4 lie within 5 meV/atom of the lowest, 39 within 10, 482 within 25, 2158 within 50 and 3341 within 100. After the first search, 3 more lineages each began from starts of their own, and then all were merged. Before the merger the first search ended at +2.8 meV/atom, and the others at +11.1, +15.8 and +12.0. No start reached the lowest state directly: it came from changing or reordering another, so a lower state may well exist. Within 50 meV/atom of it, starts reached 2142 states, 1545 of them only once and 204 twice. By the Chao1 estimate about 5818 more in that range were missed.

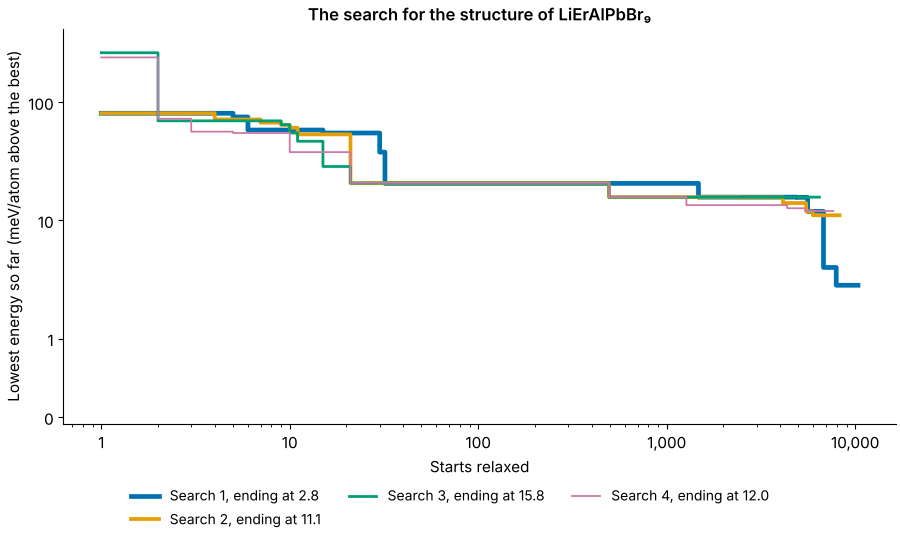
The lowest energy against the number of starts in 4 independent searches, which ended at 2.8, 11.1, 15.8 and 12.0 meV/atom above the lowest state. They were then merged, and 3,960 more starts, not shown, lowered it by 2.8 meV/atom. The energy axis is linear up to 1 meV/atom and logarithmic above.

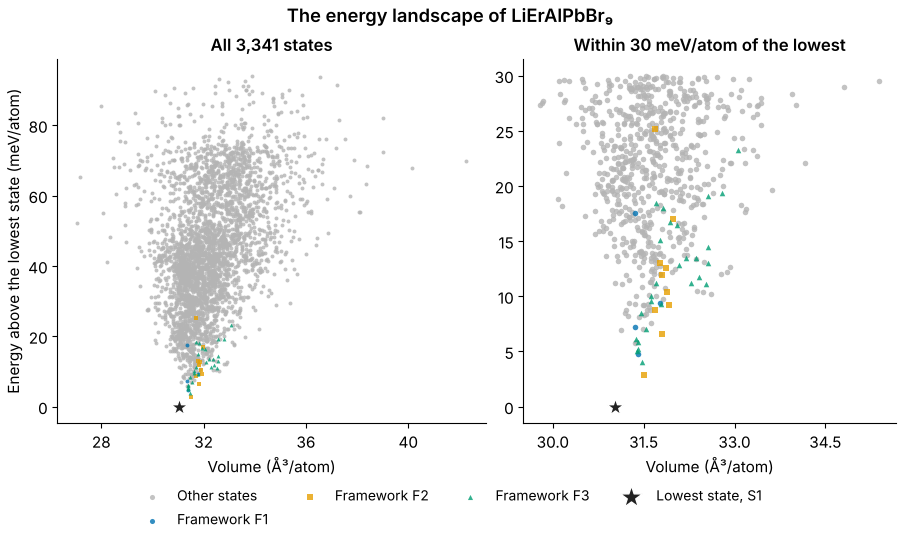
The energy and volume of the 3,341 states that the search relaxed fully, of which 718 lie within 30 meV/atom of the lowest. The lowest, S1, has space group P1 and 31.02 Å³/atom. Only the lower starts were followed to the end, so high states are under-counted. A framework's colour marks any state that loosely matches its geometry, in a cell of any size.

## The low-lying structures

S1, with 26 atoms in the cell that was calculated:
P1; a 7.004, b 7.376, c 15.966, α 84.1, β 79.5, γ 89.4
Li 0.465 0.185 0.282
Li 0.929 0.059 0.364
Er 0.378 0.877 0.479
Er 0.831 0.703 0.597
Al 0.526 0.553 0.099
Al 0.242 0.209 0.868
Pb 0.004 0.353 0.152
Pb 0.760 0.387 0.827
Br 0.811 0.028 0.220
Br 0.983 0.124 0.976
Br 0.503 0.022 0.871
Br 0.919 0.738 0.755
Br 0.637 0.544 0.228
Br 0.020 0.039 0.536
Br 0.570 0.200 0.429
Br 0.729 0.696 0.436
Br 0.182 0.547 0.535
Br 0.118 0.365 0.309
Br 0.481 0.875 0.640
Br 0.332 0.507 0.879
Br 0.266 0.738 0.097
Br 0.667 0.369 0.661
Br 0.273 0.880 0.324
Br 0.127 0.213 0.742
Br 0.443 0.249 0.092
Br 0.787 0.633 0.993
Li has 6 Br at 2.60–3.05 Å; Er has 6 Br at 2.72–2.82 Å; Al has 4 Br at 2.27–2.34 Å; Pb has 4 or 6 Br at 2.77–3.40 Å (uncounted ones from 3.34).
Volume 31.02 Å³/atom. Energy 0.0 meV/atom.
By those neighbours, the Li polyhedra share edges with one another and form chains; the Er polyhedra share edges with one another and form chains; no two Al share an anion; no two Pb share an anion. All the bonds between cations and anions together form sheets.

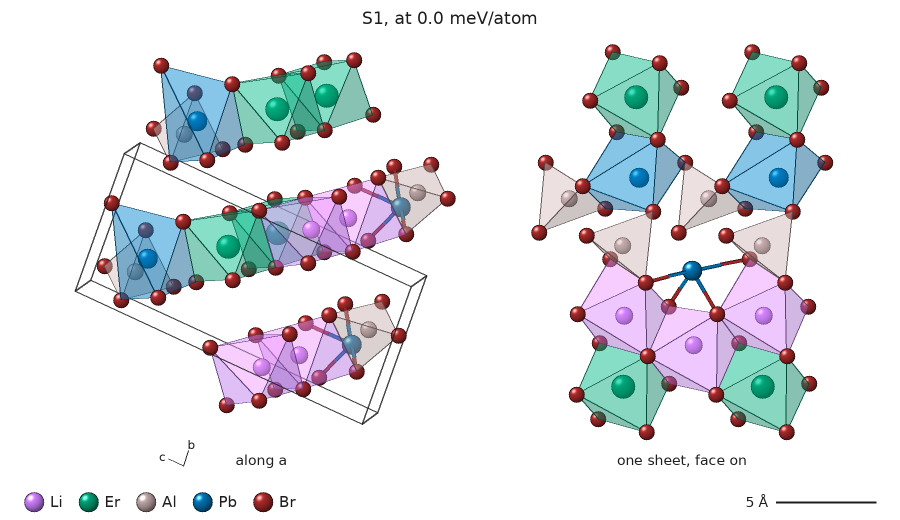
S1, at 0.0 meV/atom, seen along a (left) and as one sheet, face on (right), with its conventional cell outlined. Polyhedra are drawn round Li, Er, Al and Pb where four to nine neighbours enclose it.

S2, with 26 atoms in the cell that was calculated:
P1; a 7.001, b 7.853, c 15.664, α 95.9, β 92.4, γ 106.5
Li 0.119 0.796 0.284
Li 0.665 0.915 0.369
Er 0.249 0.109 0.480
Er 0.819 0.289 0.598
Al 0.995 0.431 0.100
Al 0.474 0.778 0.873
Pb 0.563 0.625 0.155
Pb 0.913 0.604 0.829
Br 0.840 0.943 0.227
Br 0.724 0.856 0.982
Br 0.272 0.961 0.878
Br 0.663 0.261 0.754
Br 0.842 0.433 0.229
Br 0.540 0.955 0.537
Br 0.970 0.789 0.433
Br 0.976 0.289 0.437
Br 0.535 0.436 0.534
Br 0.393 0.616 0.312
Br 0.098 0.119 0.643
Br 0.284 0.485 0.880
Br 0.199 0.253 0.093
Br 0.066 0.619 0.663
Br 0.396 0.098 0.322
Br 0.631 0.776 0.746
Br 0.178 0.730 0.097
Br 0.744 0.359 0.992
Li has 5 or 6 Br at 2.58–3.00 Å; Er has 6 Br at 2.72–2.83 Å; Al has 4 Br at 2.27–2.34 Å; Pb has 5 or 6 Br at 2.77–3.40 Å (uncounted ones from 3.47).
Volume 31.51 Å³/atom. Energy +2.8 meV/atom.
By those neighbours, the Li polyhedra share edges with one another and form chains; the Er polyhedra share edges with one another and form chains; no two Al share an anion; no two Pb share an anion. All the bonds between cations and anions together form sheets.

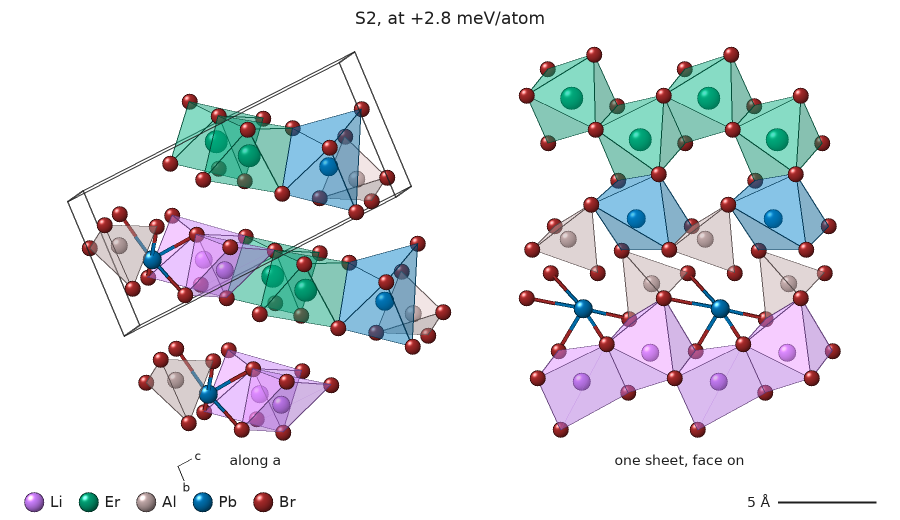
S2, at +2.8 meV/atom, seen along a (left) and as one sheet, face on (right), with its conventional cell outlined. Polyhedra are drawn round Li, Er, Al and Pb where four to nine neighbours enclose it.

S3, with 26 atoms in the cell that was calculated:
P1; a 7.816, b 10.005, c 10.977, α 94.5, β 106.7, γ 91.8
Li 0.441 0.477 0.388
Li 0.619 0.382 0.044
Er 0.160 0.368 0.071
Er 0.832 0.667 0.928
Al 0.209 0.788 0.511
Al 0.806 0.248 0.504
Pb 0.006 0.022 0.788
Pb 0.985 0.995 0.214
Br 0.452 0.540 0.173
Br 0.667 0.846 0.056
Br 0.246 0.562 0.520
Br 0.307 0.883 0.720
Br 0.910 0.830 0.424
Br 0.861 0.183 0.994
Br 0.245 0.258 0.300
Br 0.935 0.540 0.158
Br 0.764 0.473 0.508
Br 0.700 0.161 0.291
Br 0.651 0.148 0.625
Br 0.134 0.855 0.017
Br 0.758 0.790 0.706
Br 0.061 0.494 0.849
Br 0.102 0.203 0.587
Br 0.556 0.489 0.840
Br 0.359 0.877 0.382
Br 0.350 0.192 0.968
Li has 4 or 5 Br at 2.49–2.92 Å; Er has 6 Br at 2.66–2.85 Å; Al has 4 Br at 2.29–2.33 Å; Pb has 7 Br at 2.88–3.29 Å.
Volume 31.47 Å³/atom. Energy +4.0 meV/atom.
By those neighbours, the Li polyhedra share corners with one another and form isolated groups; the Er polyhedra share edges with one another and form isolated groups; no two Al share an anion; the Pb polyhedra share edges with one another and form isolated groups. All the bonds between cations and anions together form a three-dimensional network.

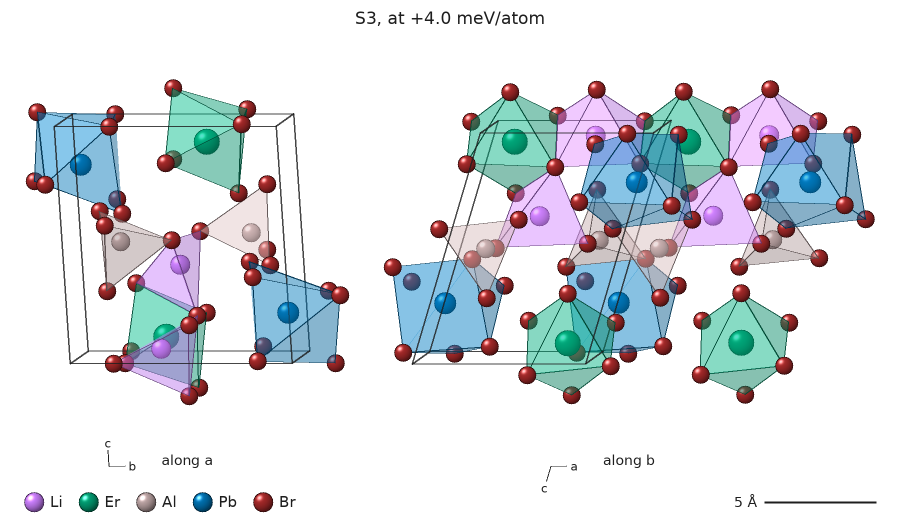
S3, at +4.0 meV/atom, seen along a (left) and along b (right), with its conventional cell outlined. Polyhedra are drawn round Li, Er, Al and Pb.

S4, with 52 atoms in the cell that was calculated:
P1; a 10.153, b 10.206, c 16.154, α 101.8, β 93.2, γ 92.7
Li 0.867 0.665 0.271
Li 0.356 0.158 0.280
Li 0.068 0.994 0.359
Li 0.687 0.292 0.172
Er 0.240 0.370 0.484
Er 0.931 0.238 0.601
Er 0.754 0.878 0.481
Er 0.436 0.737 0.602
Al 0.002 0.451 0.096
Al 0.988 0.778 0.870
Al 0.521 0.980 0.102
Al 0.484 0.279 0.867
Pb 0.560 0.505 0.356
Pb 0.182 0.808 0.147
Pb 0.809 0.432 0.829
Pb 0.317 0.933 0.831
Br 0.622 0.545 0.197
Br 0.574 0.453 0.969
Br 0.764 0.747 0.874
Br 0.905 0.175 0.755
Br 0.939 0.390 0.218
Br 0.009 0.975 0.539
Br 0.834 0.622 0.428
Br 0.977 0.291 0.440
Br 0.186 0.640 0.533
Br 0.129 0.747 0.303
Br 0.193 0.326 0.643
Br 0.086 0.580 0.879
Br 0.226 0.485 0.096
Br 0.847 0.487 0.663
Br 0.276 0.406 0.322
Br 0.045 0.834 0.745
Br 0.907 0.656 0.093
Br 0.916 0.290 0.984
Br 0.111 0.067 0.218
Br 0.079 0.947 0.977
Br 0.260 0.241 0.870
Br 0.413 0.676 0.757
Br 0.461 0.907 0.224
Br 0.499 0.467 0.545
Br 0.308 0.113 0.431
Br 0.483 0.806 0.444
Br 0.681 0.138 0.536
Br 0.622 0.238 0.313
Br 0.700 0.816 0.638
Br 0.586 0.083 0.878
Br 0.742 0.030 0.104
Br 0.351 0.985 0.665
Br 0.805 0.917 0.324
Br 0.542 0.327 0.740
Br 0.414 0.174 0.101
Br 0.438 0.808 0.994
Li has 5 or 6 Br at 2.55–3.05 Å; Er has 6 Br at 2.72–2.84 Å; Al has 4 Br at 2.28–2.35 Å; Pb has 5 to 7 Br at 2.77–3.45 Å (uncounted ones from 3.47).
Volume 31.40 Å³/atom. Energy +4.8 meV/atom.
By those neighbours, the Li polyhedra share edges with one another and form chains; the Er polyhedra share edges with one another and form chains; no two Al share an anion; no two Pb share an anion. All the bonds between cations and anions together form sheets.

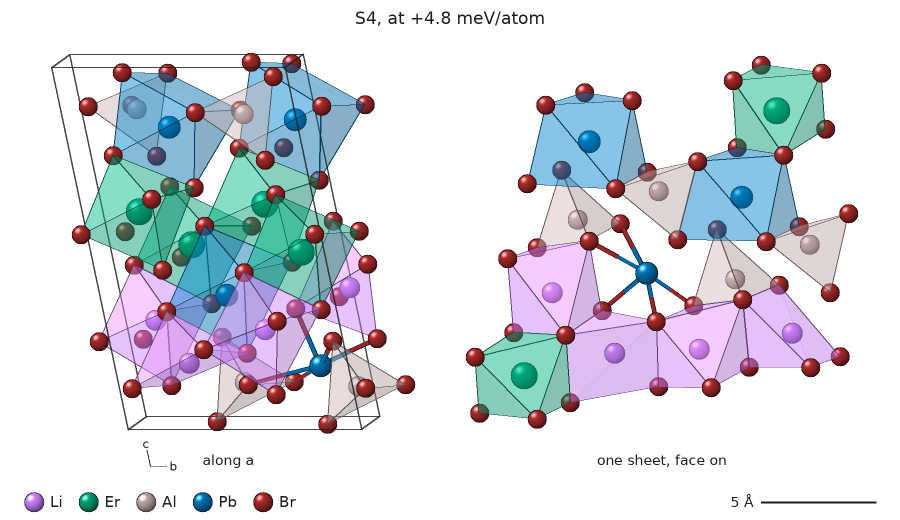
S4, at +4.8 meV/atom, seen along a (left) and as one sheet, face on (right), with its conventional cell outlined. Polyhedra are drawn round Li, Er, Al and Pb where four to nine neighbours enclose it.

S5, with 52 atoms in the cell that was calculated:
P1; a 7.829, b 11.019, c 19.843, α 94.2, β 90.4, γ 107.0
Li 0.480 0.381 0.786
Li 0.382 0.950 0.815
Li 0.565 0.614 0.264
Li 0.380 0.956 0.313
Er 0.831 0.918 0.820
Er 0.158 0.062 0.666
Er 0.840 0.930 0.319
Er 0.178 0.074 0.168
Al 0.793 0.486 0.615
Al 0.208 0.505 0.873
Al 0.802 0.489 0.111
Al 0.190 0.494 0.377
Pb 0.991 0.203 0.992
Pb 0.007 0.778 0.505
Pb 0.987 0.208 0.491
Pb 0.017 0.787 0.004
Br 0.545 0.831 0.738
Br 0.328 0.938 0.577
Br 0.771 0.496 0.730
Br 0.696 0.275 0.572
Br 0.089 0.572 0.587
Br 0.141 0.007 0.909
Br 0.764 0.701 0.884
Br 0.067 0.838 0.734
Br 0.255 0.498 0.760
Br 0.304 0.714 0.918
Br 0.377 0.385 0.917
Br 0.858 0.977 0.577
Br 0.238 0.286 0.606
Br 0.951 0.148 0.759
Br 0.916 0.414 0.902
Br 0.451 0.154 0.751
Br 0.639 0.608 0.567
Br 0.654 0.037 0.909
Br 0.552 0.829 0.234
Br 0.344 0.950 0.078
Br 0.762 0.480 0.225
Br 0.702 0.280 0.065
Br 0.099 0.576 0.087
Br 0.134 0.005 0.411
Br 0.751 0.699 0.375
Br 0.068 0.843 0.232
Br 0.241 0.490 0.264
Br 0.292 0.707 0.418
Br 0.343 0.376 0.429
Br 0.870 0.985 0.077
Br 0.249 0.294 0.103
Br 0.945 0.152 0.256
Br 0.894 0.411 0.402
Br 0.447 0.160 0.258
Br 0.649 0.615 0.068
Br 0.647 0.032 0.408
Li has 4 or 5 Br at 2.49–2.89 Å; Er has 6 Br at 2.65–2.88 Å; Al has 4 Br at 2.28–2.33 Å; Pb has 6 or 7 Br at 2.90–3.27 Å.
Volume 31.38 Å³/atom. Energy +5.0 meV/atom.
By those neighbours, the Li polyhedra share corners with one another and form isolated groups; the Er polyhedra share edges with one another and form isolated groups; no two Al share an anion; the Pb polyhedra share edges with one another and form isolated groups. All the bonds between cations and anions together form a three-dimensional network.

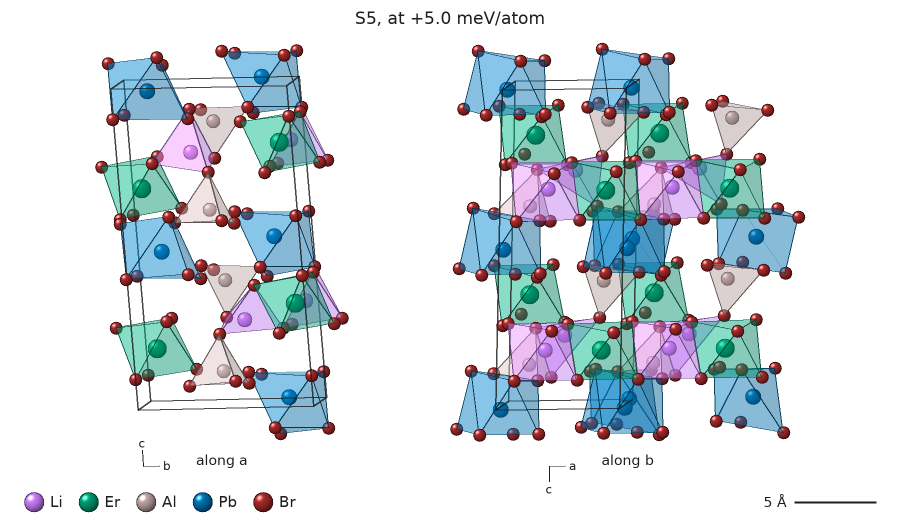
S5, at +5.0 meV/atom, seen along a (left) and along b (right), with its conventional cell outlined. Polyhedra are drawn round Li, Er, Al and Pb.

S6, with 52 atoms in the cell that was calculated:
P1; a 9.916, b 11.015, c 15.692, α 107.1, β 90.7, γ 94.2
Li 0.476 0.396 0.713
Li 0.377 0.055 0.801
Li 0.584 0.402 0.228
Li 0.374 0.049 0.301
Er 0.370 0.080 0.572
Er 0.660 0.936 0.906
Er 0.356 0.084 0.072
Er 0.672 0.938 0.406
Al 0.790 0.520 0.597
Al 0.242 0.511 0.896
Al 0.767 0.524 0.093
Al 0.262 0.507 0.392
Pb 0.015 0.797 0.994
Pb 0.991 0.217 0.983
Pb 0.029 0.793 0.494
Pb 0.999 0.220 0.484
Br 0.539 0.181 0.717
Br 0.842 0.060 0.822
Br 0.562 0.529 0.616
Br 0.884 0.729 0.645
Br 0.820 0.432 0.947
Br 0.175 0.000 0.921
Br 0.256 0.309 0.615
Br 0.531 0.168 0.958
Br 0.471 0.515 0.875
Br 0.158 0.298 0.842
Br 0.145 0.631 0.818
Br 0.856 0.024 0.557
Br 0.786 0.715 0.870
Br 0.498 0.858 0.520
Br 0.211 0.594 0.540
Br 0.484 0.850 0.768
Br 0.877 0.391 0.670
Br 0.190 0.976 0.666
Br 0.532 0.173 0.215
Br 0.853 0.066 0.324
Br 0.540 0.520 0.116
Br 0.858 0.733 0.141
Br 0.838 0.434 0.447
Br 0.188 0.999 0.422
Br 0.233 0.305 0.112
Br 0.543 0.168 0.459
Br 0.491 0.517 0.377
Br 0.180 0.294 0.344
Br 0.157 0.624 0.315
Br 0.843 0.026 0.058
Br 0.800 0.717 0.369
Br 0.481 0.859 0.019
Br 0.191 0.595 0.043
Br 0.494 0.850 0.269
Br 0.850 0.402 0.177
Br 0.184 0.973 0.166
Li has 4 or 5 Br at 2.48–2.91 Å; Er has 6 Br at 2.66–2.86 Å; Al has 4 Br at 2.28–2.33 Å; Pb has 7 Br at 2.89–3.50 Å.
Volume 31.41 Å³/atom. Energy +5.2 meV/atom.
By those neighbours, the Li polyhedra share corners with one another and form isolated groups; the Er polyhedra share edges with one another and form isolated groups; no two Al share an anion; the Pb polyhedra share edges with one another and form isolated groups. All the bonds between cations and anions together form a three-dimensional network.

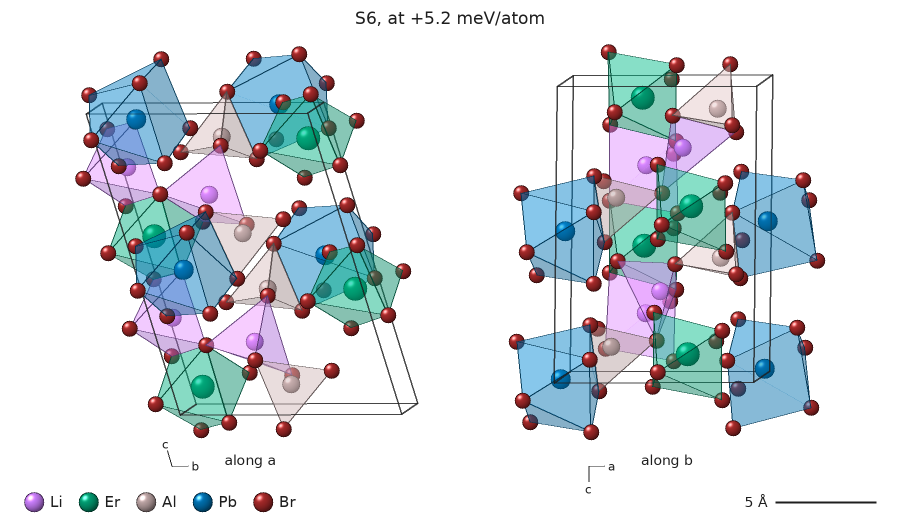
S6, at +5.2 meV/atom, seen along a (left) and along b (right), with its conventional cell outlined. Polyhedra are drawn round Li, Er, Al and Pb.

S7, with 26 atoms in the cell that was calculated:
P1; a 7.852, b 9.856, c 11.058, α 86.1, β 72.8, γ 88.8
Li 0.487 0.579 0.627
Li 0.388 0.638 0.056
Er 0.838 0.647 0.088
Er 0.175 0.335 0.942
Al 0.812 0.241 0.521
Al 0.211 0.751 0.504
Pb 0.990 0.991 0.808
Pb 0.015 0.015 0.228
Br 0.556 0.485 0.175
Br 0.345 0.156 0.063
Br 0.785 0.473 0.512
Br 0.713 0.160 0.732
Br 0.107 0.181 0.435
Br 0.143 0.825 0.002
Br 0.768 0.780 0.306
Br 0.076 0.473 0.167
Br 0.265 0.523 0.512
Br 0.305 0.836 0.294
Br 0.379 0.840 0.621
Br 0.870 0.165 0.028
Br 0.253 0.208 0.721
Br 0.963 0.525 0.858
Br 0.920 0.815 0.594
Br 0.460 0.507 0.852
Br 0.655 0.147 0.403
Br 0.658 0.829 0.970
Li has 4 or 5 Br at 2.48–2.87 Å; Er has 6 Br at 2.65–2.88 Å; Al has 4 Br at 2.28–2.33 Å; Pb has 6 or 7 Br at 2.91–3.22 Å.
Volume 31.36 Å³/atom. Energy +5.8 meV/atom.
By those neighbours, the Li polyhedra share corners with one another and form isolated groups; the Er polyhedra share edges with one another and form isolated groups; no two Al share an anion; the Pb polyhedra share edges with one another and form isolated groups. All the bonds between cations and anions together form a three-dimensional network.

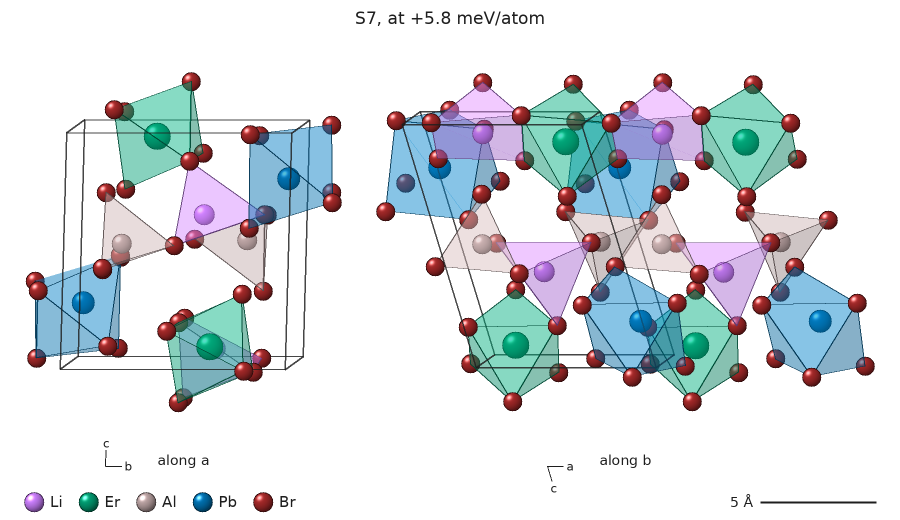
S7, at +5.8 meV/atom, seen along a (left) and along b (right), with its conventional cell outlined. Polyhedra are drawn round Li, Er, Al and Pb.

S8, with 52 atoms in the cell that was calculated:
P1; a 9.929, b 11.014, c 15.667, α 107.0, β 90.4, γ 94.3
Li 0.419 0.610 0.747
Li 0.363 0.041 0.796
Li 0.467 0.387 0.211
Li 0.368 0.047 0.309
Er 0.354 0.080 0.578
Er 0.669 0.929 0.911
Er 0.360 0.070 0.073
Er 0.654 0.930 0.406
Al 0.763 0.511 0.593
Al 0.252 0.495 0.891
Al 0.777 0.510 0.094
Al 0.237 0.504 0.395
Pb 0.017 0.793 0.001
Pb 0.990 0.216 0.985
Pb 0.006 0.792 0.495
Pb 0.983 0.215 0.489
Br 0.518 0.167 0.721
Br 0.845 0.056 0.826
Br 0.533 0.500 0.604
Br 0.847 0.722 0.642
Br 0.828 0.424 0.945
Br 0.180 0.991 0.923
Br 0.225 0.298 0.614
Br 0.536 0.156 0.961
Br 0.477 0.501 0.864
Br 0.163 0.285 0.843
Br 0.161 0.614 0.808
Br 0.835 0.017 0.559
Br 0.793 0.708 0.872
Br 0.475 0.852 0.519
Br 0.187 0.589 0.543
Br 0.493 0.839 0.768
Br 0.858 0.390 0.671
Br 0.175 0.963 0.668
Br 0.528 0.172 0.218
Br 0.837 0.053 0.324
Br 0.549 0.519 0.111
Br 0.871 0.719 0.145
Br 0.817 0.425 0.445
Br 0.171 0.994 0.425
Br 0.246 0.298 0.114
Br 0.525 0.160 0.459
Br 0.464 0.512 0.371
Br 0.158 0.290 0.345
Br 0.134 0.620 0.317
Br 0.847 0.016 0.061
Br 0.779 0.708 0.370
Br 0.486 0.845 0.019
Br 0.198 0.584 0.038
Br 0.478 0.843 0.268
Br 0.863 0.382 0.169
Br 0.179 0.965 0.167
Li has 4 or 5 Br at 2.49–2.99 Å; Er has 6 Br at 2.66–2.88 Å; Al has 4 Br at 2.28–2.33 Å; Pb has 7 Br at 2.89–3.47 Å.
Volume 31.40 Å³/atom. Energy +5.8 meV/atom.
By those neighbours, the Li polyhedra share corners with one another and form isolated groups; the Er polyhedra share edges with one another and form isolated groups; no two Al share an anion; the Pb polyhedra share edges with one another and form isolated groups. All the bonds between cations and anions together form a three-dimensional network.

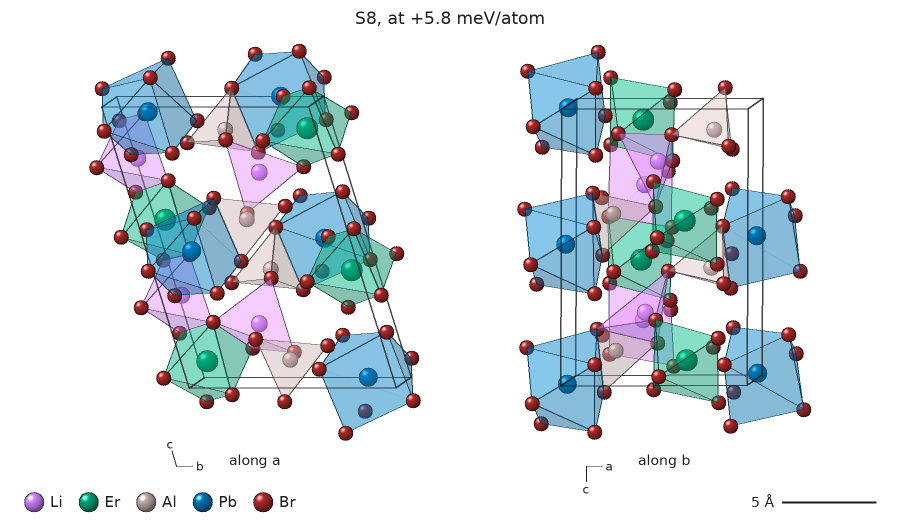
S8, at +5.8 meV/atom, seen along a (left) and along b (right), with its conventional cell outlined. Polyhedra are drawn round Li, Er, Al and Pb.

S9, with 52 atoms in the cell that was calculated:
P1; a 11.046, b 12.522, c 12.685, α 102.8, β 103.6, γ 97.6
Li 0.387 0.931 0.525
Li 0.959 0.859 0.515
Li 0.613 0.540 0.986
Li 0.962 0.357 0.007
Er 0.071 0.902 0.252
Er 0.924 0.077 0.739
Er 0.076 0.403 0.761
Er 0.931 0.581 0.248
Al 0.510 0.707 0.477
Al 0.495 0.263 0.519
Al 0.505 0.212 0.978
Al 0.488 0.768 0.023
Pb 0.789 0.481 0.514
Pb 0.208 0.478 0.489
Pb 0.794 0.990 0.016
Pb 0.216 0.993 0.990
Br 0.162 0.957 0.481
Br 0.043 0.898 0.741
Br 0.503 0.846 0.386
Br 0.720 0.713 0.568
Br 0.420 0.035 0.860
Br 0.988 0.335 0.518
Br 0.294 0.001 0.229
Br 0.153 0.198 0.739
Br 0.506 0.132 0.619
Br 0.282 0.256 0.433
Br 0.613 0.236 0.393
Br 0.016 0.642 0.485
Br 0.708 0.972 0.772
Br 0.846 0.783 0.272
Br 0.579 0.944 0.138
Br 0.837 0.016 0.517
Br 0.393 0.750 0.605
Br 0.952 0.079 0.251
Br 0.163 0.453 0.984
Br 0.040 0.397 0.239
Br 0.495 0.344 0.879
Br 0.717 0.220 0.066
Br 0.420 0.531 0.363
Br 0.985 0.839 0.015
Br 0.293 0.506 0.729
Br 0.156 0.701 0.239
Br 0.491 0.631 0.116
Br 0.280 0.764 0.929
Br 0.609 0.723 0.899
Br 0.011 0.142 0.983
Br 0.709 0.480 0.269
Br 0.845 0.283 0.773
Br 0.580 0.440 0.639
Br 0.841 0.526 0.020
Br 0.387 0.237 0.105
Br 0.949 0.575 0.748
Li has 4 or 5 Br at 2.49–2.93 Å; Er has 6 Br at 2.65–2.90 Å; Al has 4 Br at 2.28–2.32 Å; Pb has 6 or 7 Br at 2.89–3.48 Å (uncounted ones from 3.54).
Volume 31.37 Å³/atom. Energy +5.9 meV/atom.
By those neighbours, the Li polyhedra share corners with one another and form isolated groups; the Er polyhedra share edges with one another and form isolated groups; no two Al share an anion; the Pb polyhedra share edges with one another and form isolated groups. All the bonds between cations and anions together form a three-dimensional network.

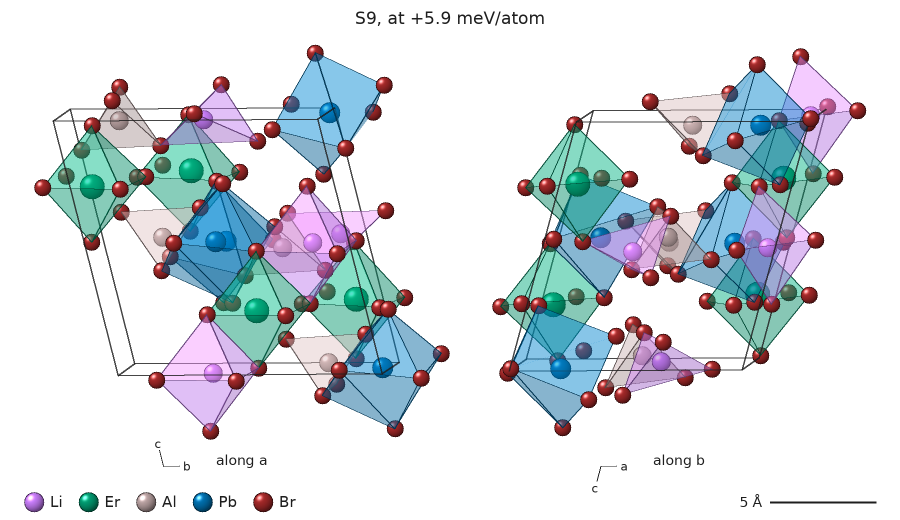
S9, at +5.9 meV/atom, seen along a (left) and along b (right), with its conventional cell outlined. Polyhedra are drawn round Li, Er, Al and Pb.

S10, with 26 atoms in the cell that was calculated:
P1; a 7.874, b 9.841, c 11.050, α 86.1, β 72.7, γ 89.4
Li 0.534 0.420 0.403
Li 0.395 0.636 0.051
Er 0.851 0.649 0.086
Er 0.188 0.340 0.939
Al 0.807 0.238 0.526
Al 0.206 0.750 0.508
Pb 0.007 0.985 0.796
Pb 0.030 0.012 0.217
Br 0.567 0.476 0.175
Br 0.353 0.157 0.064
Br 0.757 0.467 0.520
Br 0.715 0.151 0.735
Br 0.099 0.179 0.435
Br 0.153 0.825 0.999
Br 0.770 0.776 0.305
Br 0.079 0.472 0.170
Br 0.234 0.518 0.517
Br 0.307 0.831 0.296
Br 0.362 0.849 0.625
Br 0.884 0.162 0.026
Br 0.258 0.210 0.719
Br 0.961 0.521 0.861
Br 0.913 0.810 0.594
Br 0.460 0.515 0.852
Br 0.642 0.153 0.405
Br 0.664 0.825 0.974
Li has 4 or 5 Br at 2.48–2.89 Å; Er has 6 Br at 2.66–2.87 Å; Al has 4 Br at 2.28–2.33 Å; Pb has 7 Br at 2.90–3.48 Å.
Volume 31.37 Å³/atom. Energy +6.1 meV/atom.
By those neighbours, the Li polyhedra share corners with one another and form isolated groups; the Er polyhedra share edges with one another and form isolated groups; no two Al share an anion; the Pb polyhedra share edges with one another and form isolated groups. All the bonds between cations and anions together form a three-dimensional network.

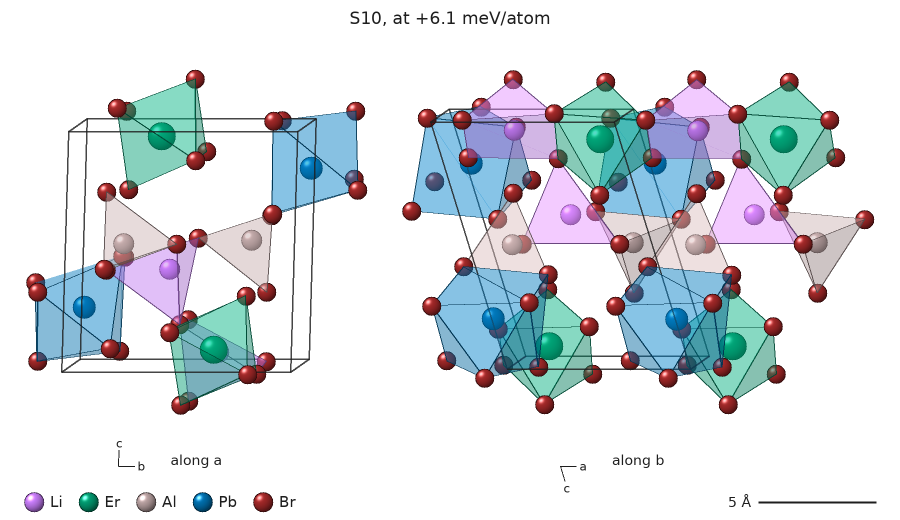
S10, at +6.1 meV/atom, seen along a (left) and along b (right), with its conventional cell outlined. Polyhedra are drawn round Li, Er, Al and Pb.

S11, with 52 atoms in the cell that was calculated:
P1; a 8.847, b 11.981, c 16.982, α 69.5, β 79.3, γ 83.5
Li 0.313 0.197 0.274
Li 0.599 0.946 0.364
Li 0.802 0.707 0.280
Li 0.964 0.421 0.183
Er 0.935 0.699 0.484
Er 0.258 0.439 0.601
Er 0.445 0.189 0.483
Er 0.756 0.937 0.603
Al 0.686 0.658 0.105
Al 0.196 0.714 0.869
Al 0.157 0.174 0.096
Al 0.690 0.212 0.874
Pb 0.504 0.949 0.153
Pb 0.348 0.433 0.831
Pb 0.847 0.926 0.835
Pb 0.128 0.456 0.354
Br 0.765 0.944 0.224
Br 0.313 0.572 0.971
Br 0.184 0.901 0.878
Br 0.087 0.426 0.753
Br 0.525 0.672 0.228
Br 0.479 0.942 0.539
Br 0.660 0.702 0.433
Br 0.434 0.436 0.444
Br 0.225 0.685 0.530
Br 0.342 0.958 0.308
Br 0.788 0.692 0.645
Br 0.945 0.662 0.879
Br 0.168 0.986 0.090
Br 0.013 0.946 0.667
Br 0.074 0.721 0.320
Br 0.326 0.701 0.741
Br 0.410 0.219 0.095
Br 0.061 0.316 0.985
Br 0.250 0.436 0.197
Br 0.793 0.069 0.983
Br 0.683 0.400 0.880
Br 0.586 0.920 0.757
Br 0.012 0.186 0.221
Br 0.970 0.449 0.544
Br 0.169 0.187 0.430
Br 0.914 0.944 0.442
Br 0.723 0.183 0.538
Br 0.835 0.458 0.318
Br 0.280 0.194 0.640
Br 0.441 0.163 0.877
Br 0.715 0.466 0.104
Br 0.516 0.445 0.664
Br 0.580 0.195 0.324
Br 0.835 0.196 0.750
Br 0.922 0.719 0.107
Br 0.572 0.792 0.996
Li has 4 to 6 Br at 2.54–2.99 Å; Er has 6 Br at 2.71–2.86 Å; Al has 4 Br at 2.28–2.36 Å; Pb has 5 to 7 Br at 2.77–3.45 Å (uncounted ones from 3.48).
Volume 31.81 Å³/atom. Energy +6.6 meV/atom.
By those neighbours, the Li polyhedra share corners and edges with one another and form chains; the Er polyhedra share edges with one another and form chains; no two Al share an anion; no two Pb share an anion. All the bonds between cations and anions together form sheets.

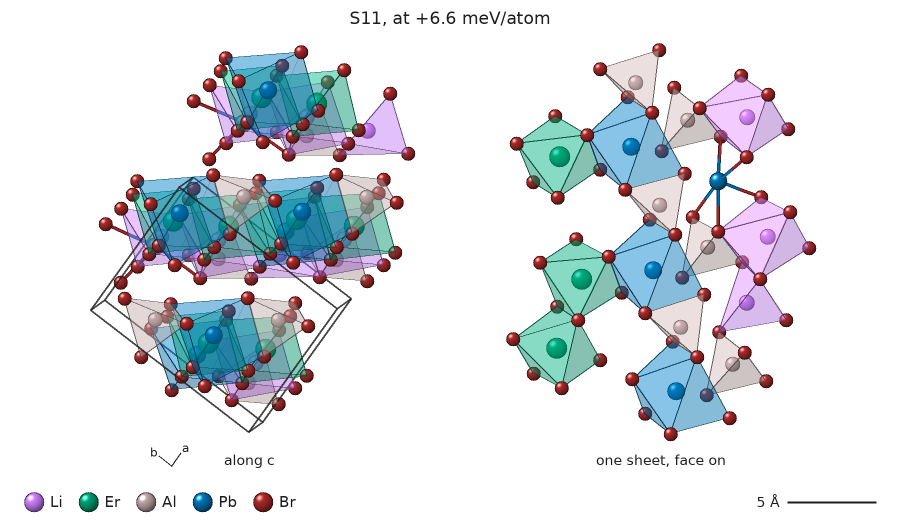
S11, at +6.6 meV/atom, seen along c (left) and as one sheet, face on (right), with its conventional cell outlined. Polyhedra are drawn round Li, Er, Al and Pb where four to nine neighbours enclose it.

S12, with 26 atoms in the cell that was calculated:
P-1; a 7.844, b 9.885, c 10.987, α 94.1, β 107.7, γ 90.1
Li 2i 0.376 0.647 0.955
Er 2i 0.166 0.344 0.076
Al 2i 0.196 0.749 0.507
Pb 2i 0.995 0.015 0.772
Br 2i 0.452 0.518 0.161
Br 2i 0.652 0.829 0.042
Br 2i 0.247 0.527 0.502
Br 2i 0.289 0.840 0.720
Br 2i 0.901 0.814 0.420
Br 2i 0.863 0.168 0.984
Br 2i 0.249 0.218 0.297
Br 2i 0.936 0.522 0.154
Br 2i 0.651 0.140 0.609
Li has 5 Br at 2.59–2.85 Å; Er has 6 Br at 2.71–2.83 Å; Al has 4 Br at 2.23–2.35 Å; Pb has 7 Br at 2.90–3.25 Å.
Volume 31.12 Å³/atom. Energy +6.9 meV/atom.
By those neighbours, the Li polyhedra share edges with one another and form isolated groups; the Er polyhedra share edges with one another and form isolated groups; no two Al share an anion; the Pb polyhedra share edges with one another and form isolated groups. All the bonds between cations and anions together form a three-dimensional network.

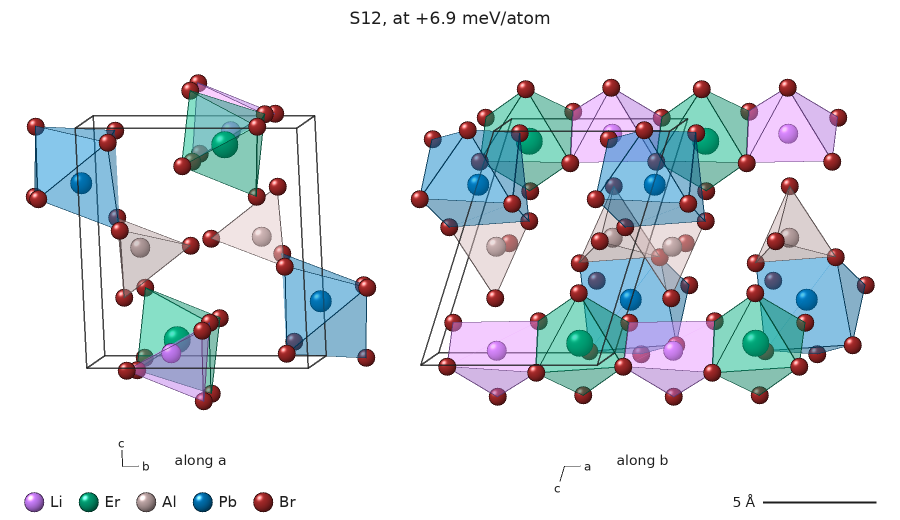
S12, at +6.9 meV/atom, seen along a (left) and along b (right), with its conventional cell outlined. Polyhedra are drawn round Li, Er, Al and Pb.

S13, with 26 atoms in the cell that was calculated:
P1; a 7.830, b 9.973, c 11.008, α 94.3, β 107.1, γ 91.1
Li 0.566 0.547 0.634
Li 0.621 0.372 0.057
Er 0.165 0.368 0.090
Er 0.836 0.672 0.950
Al 0.196 0.784 0.520
Al 0.796 0.248 0.509
Pb 0.009 0.028 0.800
Pb 0.988 0.002 0.228
Br 0.460 0.524 0.177
Br 0.658 0.847 0.064
Br 0.243 0.558 0.514
Br 0.293 0.868 0.733
Br 0.899 0.827 0.435
Br 0.857 0.185 0.003
Br 0.234 0.243 0.310
Br 0.934 0.538 0.173
Br 0.767 0.475 0.504
Br 0.691 0.158 0.299
Br 0.643 0.158 0.635
Br 0.132 0.855 0.028
Br 0.744 0.782 0.719
Br 0.050 0.491 0.863
Br 0.092 0.196 0.596
Br 0.553 0.491 0.849
Br 0.350 0.884 0.400
Br 0.335 0.185 0.969
Li has 4 or 5 Br at 2.49–2.84 Å; Er has 6 Br at 2.65–2.88 Å; Al has 4 Br at 2.29–2.33 Å; Pb has 7 Br at 2.96–3.26 Å.
Volume 31.49 Å³/atom. Energy +7.0 meV/atom.
By those neighbours, the Li polyhedra share corners with one another and form isolated groups; the Er polyhedra share edges with one another and form isolated groups; no two Al share an anion; the Pb polyhedra share edges with one another and form isolated groups. All the bonds between cations and anions together form a three-dimensional network.

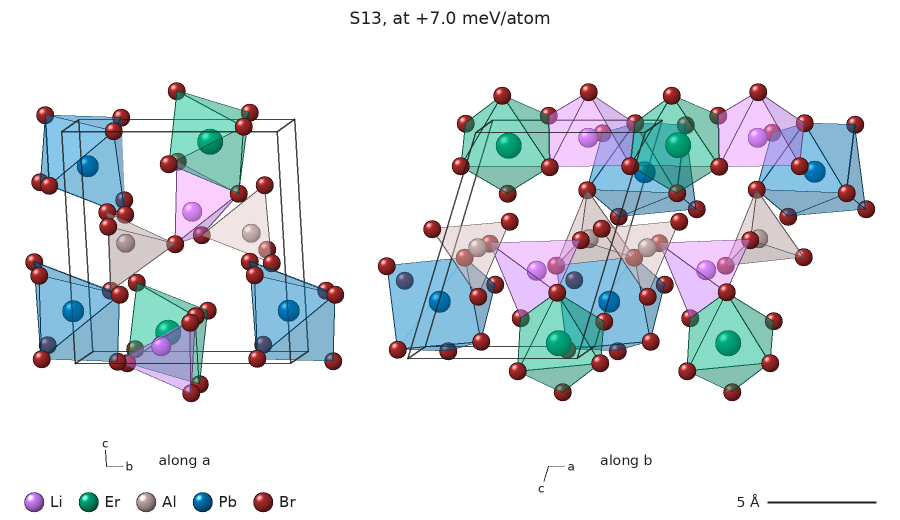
S13, at +7.0 meV/atom, seen along a (left) and along b (right), with its conventional cell outlined. Polyhedra are drawn round Li, Er, Al and Pb.

S14, with 52 atoms in the cell that was calculated:
P1; a 10.971, b 12.474, c 12.921, α 103.9, β 96.5, γ 103.8
Li 0.386 0.450 0.012
Li 0.044 0.491 0.154
Li 0.628 0.046 0.528
Li 0.249 0.058 0.666
Er 0.924 0.735 0.114
Er 0.069 0.253 0.928
Er 0.937 0.238 0.609
Er 0.076 0.761 0.430
Al 0.505 0.518 0.308
Al 0.512 0.493 0.741
Al 0.507 0.019 0.811
Al 0.503 0.986 0.235
Pb 0.213 0.490 0.525
Pb 0.793 0.520 0.526
Pb 0.203 0.981 0.029
Pb 0.792 0.004 0.025
Br 0.838 0.508 0.064
Br 0.968 0.260 0.111
Br 0.507 0.610 0.174
Br 0.293 0.423 0.300
Br 0.589 0.144 0.979
Br 0.015 0.482 0.669
Br 0.706 0.764 0.015
Br 0.852 0.265 0.809
Br 0.524 0.400 0.873
Br 0.721 0.593 0.744
Br 0.380 0.610 0.772
Br 0.994 0.514 0.371
Br 0.301 0.240 0.021
Br 0.156 0.724 0.227
Br 0.418 0.859 0.065
Br 0.170 0.485 0.988
Br 0.627 0.391 0.282
Br 0.052 0.746 0.943
Br 0.836 0.011 0.567
Br 0.957 0.753 0.605
Br 0.498 0.114 0.678
Br 0.289 0.931 0.798
Br 0.588 0.646 0.477
Br 0.013 0.982 0.175
Br 0.709 0.254 0.515
Br 0.848 0.764 0.314
Br 0.496 0.892 0.367
Br 0.715 0.078 0.243
Br 0.381 0.112 0.262
Br 0.990 0.012 0.873
Br 0.296 0.737 0.530
Br 0.169 0.237 0.733
Br 0.431 0.366 0.571
Br 0.172 0.988 0.473
Br 0.624 0.891 0.778
Br 0.057 0.245 0.438
Li has 4 or 5 Br at 2.41–2.87 Å; Er has 6 Br at 2.65–2.88 Å; Al has 4 Br at 2.27–2.34 Å; Pb has 7 Br at 2.89–3.30 Å.
Volume 31.54 Å³/atom. Energy +7.0 meV/atom.
By those neighbours, the Li polyhedra share corners with one another and form isolated groups; the Er polyhedra share edges with one another and form isolated groups; no two Al share an anion; the Pb polyhedra share edges with one another and form isolated groups. All the bonds between cations and anions together form a three-dimensional network.

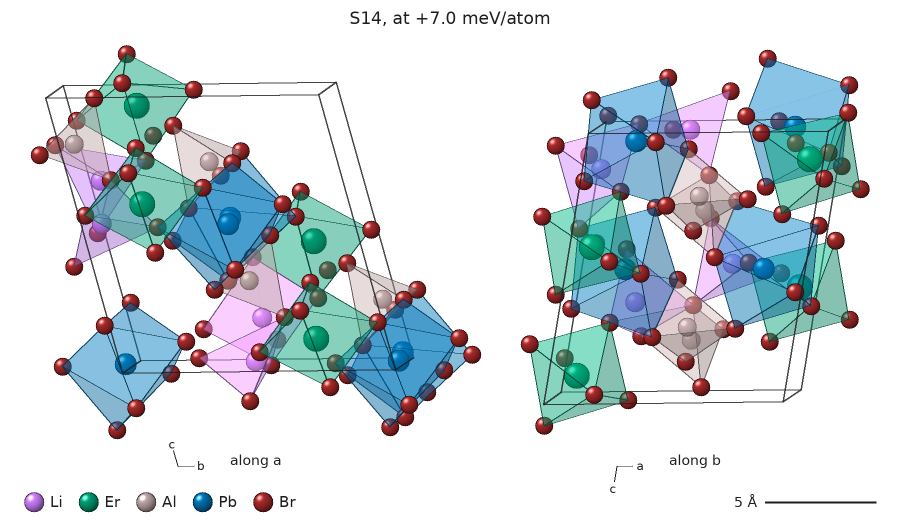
S14, at +7.0 meV/atom, seen along a (left) and along b (right), with its conventional cell outlined. Polyhedra are drawn round Li, Er, Al and Pb.

S15, with 52 atoms in the cell that was calculated:
P1; a 10.154, b 10.236, c 16.097, α 102.2, β 93.0, γ 92.5
Li 0.881 0.682 0.279
Li 0.349 0.157 0.282
Li 0.071 0.000 0.366
Li 0.305 0.945 0.789
Er 0.244 0.378 0.488
Er 0.932 0.244 0.603
Er 0.754 0.885 0.483
Er 0.435 0.752 0.607
Al 0.012 0.455 0.098
Al 0.997 0.783 0.871
Al 0.510 0.949 0.098
Al 0.479 0.252 0.867
Pb 0.573 0.504 0.368
Pb 0.177 0.814 0.147
Pb 0.804 0.441 0.830
Pb 0.677 0.296 0.129
Br 0.616 0.571 0.208
Br 0.557 0.428 0.978
Br 0.770 0.749 0.870
Br 0.902 0.183 0.756
Br 0.948 0.402 0.224
Br 0.010 0.982 0.539
Br 0.844 0.631 0.430
Br 0.981 0.296 0.441
Br 0.189 0.646 0.532
Br 0.131 0.753 0.306
Br 0.191 0.336 0.647
Br 0.084 0.578 0.877
Br 0.234 0.488 0.096
Br 0.842 0.492 0.665
Br 0.291 0.411 0.325
Br 0.057 0.852 0.752
Br 0.906 0.652 0.094
Br 0.917 0.288 0.991
Br 0.108 0.073 0.223
Br 0.070 0.944 0.989
Br 0.258 0.203 0.867
Br 0.405 0.712 0.762
Br 0.454 0.906 0.230
Br 0.500 0.474 0.551
Br 0.314 0.121 0.433
Br 0.490 0.796 0.438
Br 0.682 0.146 0.534
Br 0.633 0.235 0.294
Br 0.703 0.823 0.638
Br 0.588 0.066 0.875
Br 0.733 0.988 0.096
Br 0.354 0.998 0.647
Br 0.807 0.923 0.325
Br 0.535 0.334 0.749
Br 0.404 0.147 0.094
Br 0.418 0.778 0.997
Li has 4 to 6 Br at 2.53–2.96 Å; Er has 6 Br at 2.65–2.93 Å; Al has 4 Br at 2.25–2.35 Å; Pb has 5 to 7 Br at 2.81–3.38 Å.
Volume 31.35 Å³/atom. Energy +7.2 meV/atom.
By those neighbours, the Li polyhedra share edges with one another and form isolated groups; the Er polyhedra share edges with one another and form chains; no two Al share an anion; the Pb polyhedra share edges with one another and form isolated groups. All the bonds between cations and anions together form sheets.

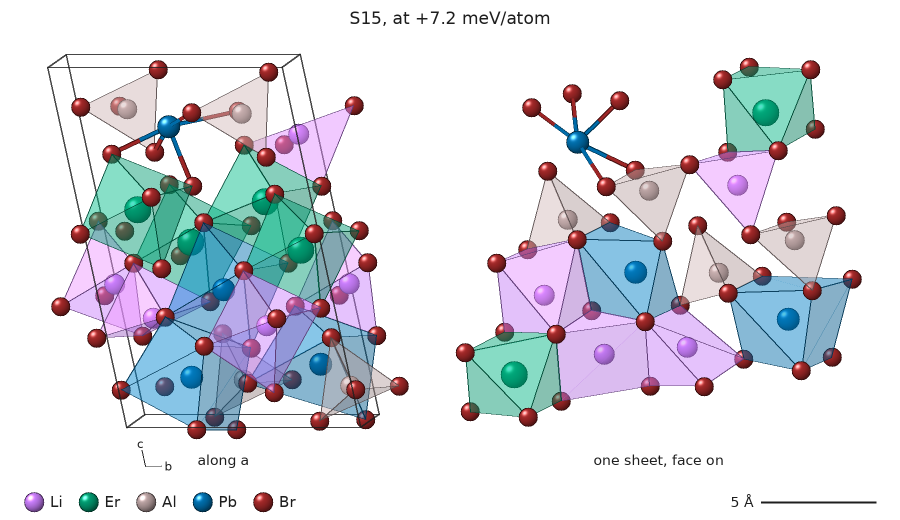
S15, at +7.2 meV/atom, seen along a (left) and as one sheet, face on (right), with its conventional cell outlined. Polyhedra are drawn round Li, Er, Al and Pb where four to nine neighbours enclose it.

S16, with 26 atoms in the cell that was calculated:
P1; a 7.772, b 10.083, c 10.887, α 94.6, β 104.4, γ 91.9
Li 0.434 0.470 0.379
Li 0.592 0.268 0.850
Er 0.177 0.374 0.068
Er 0.834 0.660 0.934
Al 0.205 0.779 0.504
Al 0.792 0.240 0.506
Pb 0.018 0.009 0.796
Pb 0.983 0.991 0.218
Br 0.450 0.546 0.173
Br 0.670 0.846 0.060
Br 0.232 0.555 0.512
Br 0.310 0.872 0.713
Br 0.909 0.825 0.425
Br 0.876 0.181 0.994
Br 0.241 0.252 0.290
Br 0.944 0.537 0.158
Br 0.748 0.463 0.511
Br 0.692 0.147 0.298
Br 0.633 0.140 0.632
Br 0.137 0.847 0.014
Br 0.767 0.783 0.713
Br 0.054 0.486 0.841
Br 0.086 0.196 0.582
Br 0.541 0.502 0.833
Br 0.357 0.873 0.374
Br 0.352 0.183 0.953
Li has 4 Br at 2.42–2.70 Å; Er has 6 Br at 2.66–2.90 Å; Al has 4 Br at 2.28–2.33 Å; Pb has 7 Br at 2.88–3.44 Å.
Volume 31.63 Å³/atom. Energy +7.6 meV/atom.
By those neighbours, no two Li share an anion; the Er polyhedra share edges with one another and form isolated groups; no two Al share an anion; the Pb polyhedra share edges with one another and form isolated groups. All the bonds between cations and anions together form a three-dimensional network.

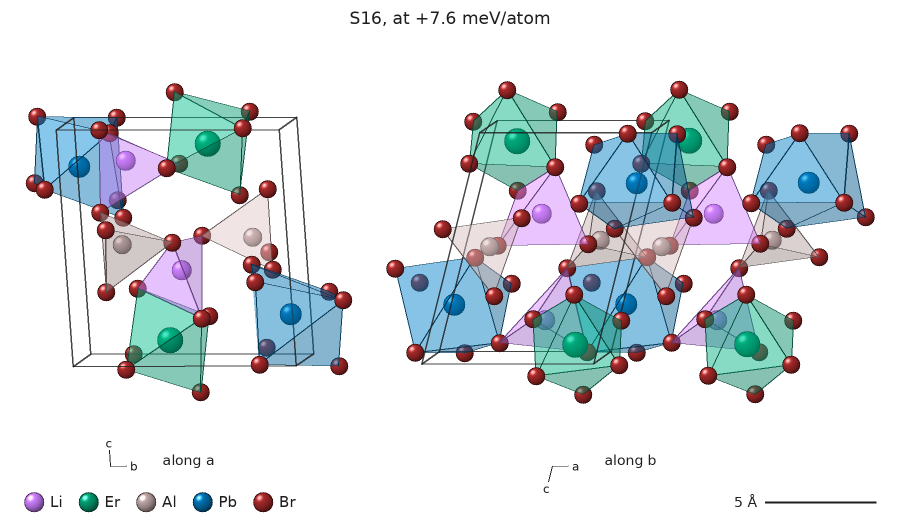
S16, at +7.6 meV/atom, seen along a (left) and along b (right), with its conventional cell outlined. Polyhedra are drawn round Li, Er, Al and Pb.

S17, with 52 atoms in the cell that was calculated:
P1; a 10.968, b 12.568, c 12.794, α 103.4, β 97.4, γ 103.9
Li 0.614 0.544 0.041
Li 0.046 0.480 0.156
Li 0.947 0.004 0.389
Li 0.246 0.063 0.664
Er 0.936 0.735 0.107
Er 0.068 0.249 0.928
Er 0.914 0.231 0.609
Er 0.068 0.746 0.429
Al 0.487 0.512 0.302
Al 0.502 0.477 0.736
Al 0.498 0.016 0.803
Al 0.504 0.974 0.244
Pb 0.209 0.484 0.527
Pb 0.781 0.502 0.519
Pb 0.217 0.988 0.029
Pb 0.782 0.005 0.017
Br 0.830 0.507 0.066
Br 0.952 0.246 0.108
Br 0.482 0.611 0.173
Br 0.276 0.415 0.296
Br 0.584 0.137 0.976
Br 0.008 0.474 0.666
Br 0.704 0.748 0.010
Br 0.838 0.249 0.809
Br 0.500 0.387 0.872
Br 0.714 0.569 0.741
Br 0.379 0.601 0.763
Br 0.982 0.505 0.364
Br 0.294 0.227 0.025
Br 0.155 0.715 0.229
Br 0.422 0.857 0.066
Br 0.153 0.475 0.993
Br 0.612 0.390 0.268
Br 0.053 0.742 0.936
Br 0.838 0.005 0.550
Br 0.949 0.745 0.602
Br 0.488 0.107 0.669
Br 0.281 0.929 0.794
Br 0.573 0.632 0.476
Br 0.012 0.976 0.173
Br 0.696 0.258 0.508
Br 0.846 0.766 0.307
Br 0.497 0.888 0.378
Br 0.719 0.065 0.246
Br 0.386 0.105 0.262
Br 0.982 0.008 0.875
Br 0.289 0.725 0.532
Br 0.156 0.233 0.729
Br 0.413 0.350 0.566
Br 0.166 0.975 0.465
Br 0.615 0.887 0.776
Br 0.037 0.232 0.434
Li has 4 or 5 Br at 2.47–2.90 Å; Er has 6 Br at 2.66–2.88 Å; Al has 4 Br at 2.24–2.35 Å; Pb has 7 Br at 2.93–3.29 Å.
Volume 31.43 Å³/atom. Energy +8.1 meV/atom.
By those neighbours, the Li polyhedra share corners with one another and form isolated groups; the Er polyhedra share edges with one another and form isolated groups; no two Al share an anion; the Pb polyhedra share edges with one another and form isolated groups. All the bonds between cations and anions together form a three-dimensional network.

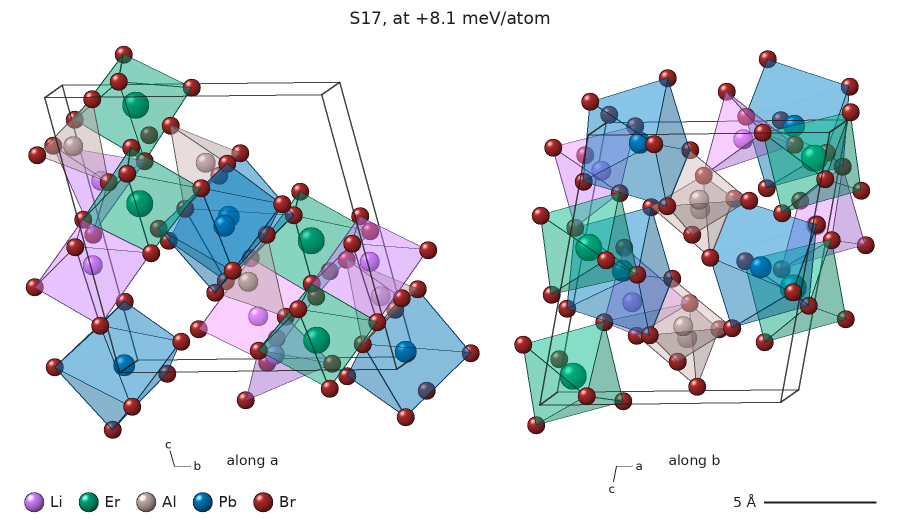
S17, at +8.1 meV/atom, seen along a (left) and along b (right), with its conventional cell outlined. Polyhedra are drawn round Li, Er, Al and Pb.

S18, with 52 atoms in the cell that was calculated:
P1; a 9.901, b 10.986, c 15.716, α 107.6, β 90.3, γ 94.1
Li 0.556 0.766 0.149
Li 0.344 0.073 0.322
Li 0.635 0.975 0.694
Li 0.343 0.062 0.817
Er 0.338 0.098 0.096
Er 0.648 0.952 0.426
Er 0.335 0.099 0.592
Er 0.647 0.946 0.926
Al 0.744 0.519 0.103
Al 0.240 0.515 0.409
Al 0.741 0.528 0.607
Al 0.234 0.513 0.907
Pb 0.005 0.800 0.003
Pb 0.978 0.239 0.008
Pb 0.003 0.793 0.506
Pb 0.974 0.246 0.507
Br 0.506 0.180 0.236
Br 0.823 0.070 0.340
Br 0.517 0.527 0.127
Br 0.822 0.737 0.150
Br 0.807 0.445 0.460
Br 0.157 0.005 0.442
Br 0.208 0.317 0.132
Br 0.511 0.178 0.477
Br 0.461 0.523 0.381
Br 0.152 0.300 0.364
Br 0.121 0.627 0.333
Br 0.826 0.034 0.074
Br 0.769 0.728 0.383
Br 0.458 0.860 0.032
Br 0.170 0.599 0.055
Br 0.452 0.855 0.295
Br 0.844 0.404 0.182
Br 0.160 0.977 0.181
Br 0.508 0.182 0.736
Br 0.820 0.060 0.833
Br 0.518 0.526 0.629
Br 0.834 0.741 0.655
Br 0.800 0.433 0.956
Br 0.161 0.007 0.940
Br 0.211 0.319 0.633
Br 0.513 0.174 0.978
Br 0.457 0.517 0.884
Br 0.143 0.300 0.860
Br 0.127 0.634 0.832
Br 0.823 0.037 0.578
Br 0.768 0.722 0.885
Br 0.472 0.871 0.543
Br 0.179 0.603 0.556
Br 0.474 0.860 0.783
Br 0.848 0.410 0.682
Br 0.163 0.979 0.682
Li has 4 or 5 Br at 2.46–2.92 Å; Er has 6 Br at 2.64–2.89 Å; Al has 4 Br at 2.23–2.35 Å; Pb has 7 Br at 2.89–3.25 Å.
Volume 31.25 Å³/atom. Energy +8.2 meV/atom.
By those neighbours, the Li polyhedra share corners and edges with one another and form isolated groups; the Er polyhedra share edges with one another and form isolated groups; no two Al share an anion; the Pb polyhedra share edges with one another and form isolated groups. All the bonds between cations and anions together form a three-dimensional network.

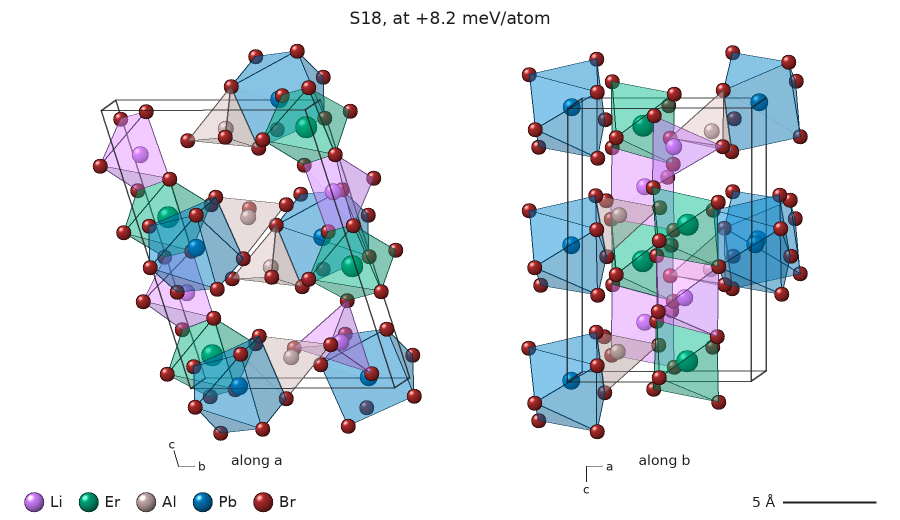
S18, at +8.2 meV/atom, seen along a (left) and along b (right), with its conventional cell outlined. Polyhedra are drawn round Li, Er, Al and Pb.

S19, with 52 atoms in the cell that was calculated:
P1; a 10.995, b 12.547, c 12.775, α 103.2, β 97.0, γ 103.6
Li 0.391 0.518 0.974
Li 0.042 0.487 0.154
Li 0.627 0.045 0.529
Li 0.246 0.058 0.665
Er 0.925 0.732 0.110
Er 0.070 0.249 0.928
Er 0.934 0.235 0.607
Er 0.073 0.757 0.430
Al 0.498 0.516 0.299
Al 0.514 0.484 0.743
Al 0.502 0.016 0.810
Al 0.502 0.981 0.236
Pb 0.205 0.482 0.518
Pb 0.786 0.516 0.522
Pb 0.203 0.984 0.029
Pb 0.792 0.002 0.024
Br 0.837 0.507 0.062
Br 0.964 0.256 0.110
Br 0.503 0.617 0.171
Br 0.286 0.423 0.293
Br 0.586 0.139 0.979
Br 0.013 0.477 0.666
Br 0.706 0.762 0.010
Br 0.850 0.260 0.808
Br 0.518 0.393 0.880
Br 0.721 0.582 0.745
Br 0.385 0.602 0.787
Br 0.989 0.511 0.368
Br 0.295 0.230 0.022
Br 0.155 0.720 0.227
Br 0.418 0.857 0.065
Br 0.161 0.480 0.985
Br 0.620 0.391 0.274
Br 0.050 0.744 0.938
Br 0.836 0.010 0.563
Br 0.950 0.746 0.604
Br 0.494 0.114 0.677
Br 0.285 0.930 0.796
Br 0.581 0.639 0.472
Br 0.011 0.978 0.174
Br 0.705 0.252 0.512
Br 0.846 0.759 0.311
Br 0.492 0.889 0.372
Br 0.715 0.069 0.245
Br 0.383 0.109 0.262
Br 0.986 0.010 0.870
Br 0.291 0.730 0.533
Br 0.168 0.236 0.731
Br 0.428 0.363 0.571
Br 0.168 0.982 0.471
Br 0.618 0.889 0.774
Br 0.054 0.242 0.433
Li has 4 or 5 Br at 2.41–2.84 Å; Er has 6 Br at 2.66–2.89 Å; Al has 4 Br at 2.27–2.34 Å; Pb has 7 Br at 2.89–3.54 Å.
Volume 31.51 Å³/atom. Energy +8.3 meV/atom.
By those neighbours, the Li polyhedra share corners with one another and form isolated groups; the Er polyhedra share edges with one another and form isolated groups; no two Al share an anion; the Pb polyhedra share edges with one another and form isolated groups. All the bonds between cations and anions together form a three-dimensional network.

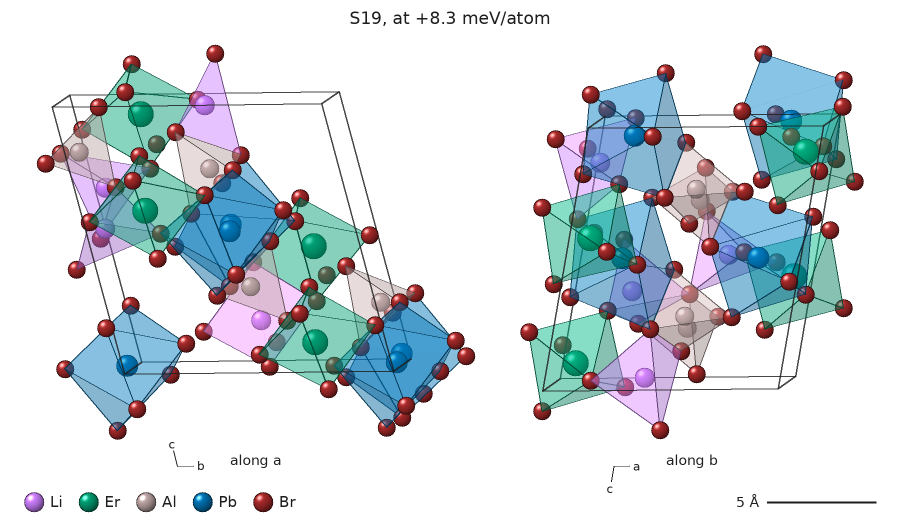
S19, at +8.3 meV/atom, seen along a (left) and along b (right), with its conventional cell outlined. Polyhedra are drawn round Li, Er, Al and Pb.

The lowest state's formation energy from the elements is -1.546 eV per atom. It lies at +18.9 meV/atom against the lowest mixture of the competing phases that were tried. At 0 K in this potential, LiErAlPbBr9 is unstable against decomposition into PbBr2, ErBr3 and LiAlBr4. In this potential, at 100, 200, 300, 450 and 600 K LiErAlPbBr9 is unstable, and would split into ErBr3, LiAlBr4 and PbBr2; at 750 K it is unstable, and would split into ErBr3, LiBr, PbBr2 and Al2Br6 gas; at 900 K it is unstable, and would split into ErBr3, LiBr, PbBr2 and AlBr3 gas.
